# The statistical mechanics of BaSrV3PbO9

The nominal charges in BaSrV3PbO9 are Ba +2, Sr +2, V +4, Pb +2 and O -2. This works out the orderings within each of its polymorphs, which polymorph is lowest at each temperature, and whether it would split into other compounds. These energies come from a learned interatomic potential, not from DFT, and are for static structures at zero pressure. Heights are in meV per atom above the lowest state that the search found. A structure is given by its space group, its conventional cell in Å and degrees, and one atom of each site, with its Wyckoff position and fractional coordinates. Wave vectors and meshes refer to the primitive cell that was calculated, which isn't always the one printed. An atom's neighbours are those within 1.2 times the distance of its nearest, with each distance scaled by the two atoms' covalent radii, and any within the sum of those radii.

## Exchanges

The energy in eV to exchange two atoms and relax, from the cheapest to the dearest exchange tried:
In S1, in a cell of 60 atoms: V with Sr, 3.48 to 6.04; V with Ba, 3.14 to 6.65; V with Pb, 4.36 to 4.75; Sr with Ba, 0.03 to 0.07; Sr with Pb, 0.24 to 0.35; Ba with Pb, 0.18 to 0.35.
In S2, in a cell of 60 atoms: V with Sr, 1.56 to 5.32; V with Ba, 4.42 to 6.65; V with Pb, 4.35 to 4.65; Sr with Ba, 0.01 to 0.09; Sr with Pb, 0.23 to 0.36; Ba with Pb, 0.22 to 0.35.
In S3, in a cell of 60 atoms: V with Sr, 3.19 to 5.26; V with Ba, 3.43 to 6.83; V with Pb, 4.31 to 4.71; Sr with Ba, 0.00 to 0.05; Sr with Pb, 0.25 to 0.28; Ba with Pb, 0.33.
In S4, in a cell of 60 atoms: V with Sr, 3.14 to 5.04; V with Ba, 3.53 to 6.64; V with Pb, 4.35 to 4.62; Sr with Ba, 0.00 to 0.04; Sr with Pb, 0.25 to 0.35; Ba with Pb, 0.24 to 0.35.
In S5, in a cell of 60 atoms: V with Sr, 2.77 to 5.50; V with Ba, 4.41 to 5.78; V with Pb, 4.33 to 4.75; Sr with Ba, -0.02 to 0.04; Sr with Pb, 0.24 to 0.35; Ba with Pb, 0.23 to 0.34.
In S6, in a cell of 60 atoms: V with Sr, 3.04 to 5.31; V with Ba, 4.37 to 6.93; V with Pb, 4.32 to 4.76; Sr with Ba, -0.03 to 0.06; Sr with Pb, 0.22 to 0.37; Ba with Pb, 0.23 to 0.36.
In S7, in a cell of 60 atoms: V with Sr, 3.63 to 5.94; V with Ba, 3.17 to 6.25; V with Pb, 4.22 to 4.70; Sr with Ba, -0.04 to 0.05; Sr with Pb, 0.23 to 0.35; Ba with Pb, 0.21 to 0.34.
In S8, in a cell of 60 atoms: V with Sr, 4.07 to 6.53; V with Ba, 4.17 to 5.84; V with Pb, 4.28 to 4.92; Sr with Ba, -0.01 to 0.03; Sr with Pb, 0.33; Ba with Pb, 0.24 to 0.26.
In S9, in a cell of 60 atoms: V with Sr, 3.59 to 5.55; V with Ba, 2.59 to 6.35; V with Pb, 4.27 to 4.69; Sr with Ba, -0.04 to 0.04; Sr with Pb, 0.20 to 0.35; Ba with Pb, 0.22 to 0.34.
In S10, in a cell of 60 atoms: V with Sr, 3.96 to 6.60; V with Ba, 2.58 to 7.27; V with Pb, 4.25 to 4.70; Sr with Ba, -0.04 to 0.05; Sr with Pb, 0.23 to 0.34; Ba with Pb, 0.22 to 0.36.
In S11, in a cell of 60 atoms: V with Sr, 3.04 to 5.36; V with Ba, 2.69 to 6.01; V with Pb, 4.34 to 4.66; Sr with Ba, -0.04 to 0.04; Sr with Pb, 0.23 to 0.35; Ba with Pb, 0.24 to 0.32.
In S12, in a cell of 60 atoms: V with Sr, 3.67 to 5.77; V with Ba, 2.45 to 5.58; V with Pb, 4.34 to 4.64; Sr with Ba, -0.04 to 0.02; Sr with Pb, 0.21 to 0.36; Ba with Pb, 0.23 to 0.32.

## Framework F1

Framework F1 was taken from state S1. In its cell of 60 atoms, Sr, Ba and Pb share sites, which gives 34650 arrangements. With the shared sites taken as alike it has space group Pm-3m, and 192 symmetry operations map the cell on itself. Symmetry leaves 1518 distinct ones, and all were relaxed.

## Competing phases

386 phases of these elements were relaxed in the same potential. They are known or predicted structures, some with an element swapped. The lowest mixture of them with the composition BaSrV3PbO9, by shares of the atoms, with formation energies in eV per atom:
0.2889 of Ba3V2O8 (R-3m), -3.0715
0.0578 of Sr3V2O8 (P1), -3.0449
0.2000 of VPbO3 (P4mm), -1.9903
0.4267 of SrV2O5 (Pmmn), -2.8141
0.0267 of Pb (Fm-3m), 0.0000
The mixture's formation energy is -2.6620 and that of the lowest state of BaSrV3PbO9 is -2.6048 eV per atom, so the crystal lies 57.2 meV/atom above the mixture at 0 K, without zero-point energy. At 0 K in this potential, BaSrV3PbO9 is unstable against decomposition into Ba3V2O8, Sr3V2O8, VPbO3, SrV2O5 and Pb. A competing phase that the list lacks would raise that height.

Other phases, with the space group that each started in, its formation energy in eV per atom and its height in meV per atom above that mixture's plane:
V5Pb2O12 (P2/c) -2.243, +2
Sr2V2O7 (P41) -2.927, +3
Sr2V2O7 (P-1) -2.927, +3
Ba3V4PbO14 (P-1) -2.716, +3
Ba2V2O7 (P-1) -2.948, +4
Ba2SrV2O8 (R3m) -3.058, +4
Pb (P63/mmc) 0.005, +5
SrV3O7 (Pmmn) -2.729, +7
SrV3O7 (Pnma) -2.729, +7
Ba2V3O9 (Cc) -2.852, +8
Pb (P63/mmc) 0.009, +9
Sr2V3O9 (Cc) -2.835, +9
Sr2V3O9 (P1) -2.835, +9
V2Pb4O9 (Pnma) -1.791, +10
Ba2V3O9 (P21) -2.849, +11
V2Pb3O8 (C2) -1.882, +14
BaV4O9 (P2/c) -2.685, +15
V2Pb3O8 (P21/c) -1.880, +16
SrV4O9 (P4/n) -2.674, +17
Sr2V2O7 (P-1) -2.913, +17
Sr2V3O9 (P21) -2.825, +19
SrVO3 (Pm-3m) -2.966, +21
BaV3O7 (Pmmn) -2.725, +21
BaV10O17 (C2/c) -2.611, +25
V3O5 (C2/c) -2.520, +26
V3O5 (P21/c) -2.520, +27
V2Pb2O7 (P21/c) -1.998, +27
V6PbO11 (P63mc) -2.368, +27
V3O5 (C2/c) -2.520, +27
V6PbO11 (P63/mmc) -2.367, +29
SrV6O11 (P63/mmc) -2.643, +29
BaV6O11 (P63/mmc) -2.649, +29
V3Pb2O9 (P1) -2.101, +32
V2Pb3O8 (R-3m) -1.862, +34
V3Pb2O9 (Cc) -2.097, +36
V2O3 (C2/c) -2.523, +36
BaV4O9 (P4/n) -2.664, +36
V4O7 (P-1) -2.504, +38
BaV2O5 (Pmmn) -2.789, +40
V2O3 (Ia-3) -2.516, +42
Ba3V4O13 (C2/c) -2.830, +43
V5O9 (P-1) -2.494, +44
V5O9 (P-1) -2.494, +45
Ba2V2O7 (P-1) -2.901, +50
BaV8O16 (P1) -2.579, +51
VPbO3 (Pm-3m) -1.939, +51
V6O11 (P-1) -2.483, +53
V6O11 (P-1) -2.482, +55
BaV3O8 (P21/m) -2.657, +58
SrV4O9 (P2/c) -2.632, +59
V7O13 (P-1) -2.475, +60
V8O15 (P-1) -2.473, +61
SrV4O10 (P-1) -2.608, +62
SrV2O6 (Pnma) -2.700, +65
V9O17 (P-1) -2.468, +65
V9O17 (P-1) -2.467, +66
SrV8O16 (P1) -2.556, +69
Sr2V2O7 (Cmc21) -2.859, +71
BaV2O6 (C222) -2.699, +78
SrV4O10 (Cm) -2.589, +81
BaV4O8 (C2/m) -2.643, +82
Sr4V3O10 (I4/mmm) -2.985, +82
PbO (Pbcm) -1.102, +83
PbO (P4/nmm) -1.102, +83
VO2 (P21/c) -2.441, +86
PbO (Pca21) -1.099, +86
PbO (Pbcm) -1.098, +87
Sr2V3O8 (C2/m) -2.793, +88
Ba8V7O22 (R-3m) -2.959, +89
SrVO3 (P63/mmc) -2.894, +92
V2PbO6 (Pnma) -2.119, +92
SrV2O6 (C222) -2.672, +93
SrV3O8 (P21/m) -2.611, +94
VO2 (P42/mnm) -2.433, +94
SrV2O6 (C2/m) -2.667, +98
V2PbO6 (R-3) -2.113, +98
V2PbO6 (C2/m) -2.112, +99
Sr20V15O49 (I4) -2.975, +101
BaVO3 (P-3m1) -2.908, +101
BaV2O6 (P21/c) -2.675, +102
Sr5V3O13 (P63) -2.956, +103
BaVO3 (Pm-3m) -2.905, +104
BaVO3 (R-3m) -2.905, +105
BaV10O15 (Cmce) -2.551, +105
Sr16V12O39 (P1) -2.973, +105
Sr3V2O7 (I4/mmm) -2.993, +108
V5O8 (C2/m) -2.443, +109
SrV6O15 (P21/c) -2.508, +109
V6O11 (Cmcm) -2.424, +112
V6PbO15 (P21/c) -2.275, +116
V2O3 (C2/m) -2.439, +120
SrV10O15 (Cmce) -2.530, +121
V6O13 (P21/c) -2.398, +121
SrVO3 (Cmcm) -2.865, +122
V6O13 (C2/m) -2.395, +124
V3Pb4O12 (I-43d) -1.818, +128
SrV2O4 (Pmmn) -2.749, +128
Ba5V5O14 (C2) -2.907, +129
V6O13 (Fmmm) -2.383, +136
Ba5V5O14 (P-3m1) -2.899, +137
BaV2O6 (C2/m) -2.638, +140
SrV2O4 (Pnma) -2.738, +140
Sr8V6O19 (Amm2) -2.944, +144
V4O9 (Pnma) -2.368, +147
SrV7O12 (Im-3) -2.510, +156
V3O7 (C2/c) -2.346, +166
V12PbO30 (P1) -2.279, +167
Sr5V3O14 (P63/m) -2.860, +168
BaV13O18 (R-3) -2.478, +169
BaV13O18 (P-1) -2.478, +169
BaV8O21 (P-1) -2.417, +170
V3O7 (I4/mmm) -2.340, +171
Sr2VO4 (I4/mmm) -3.009, +174
SrV13O18 (R-3) -2.467, +176
V3O7 (Pmmn) -2.328, +184
BaV2O4 (Pmmn) -2.705, +189
BaV5O8 (P4/m) -2.544, +190
Sr2VO4 (Pna21) -2.985, +198
V3O4 (Fd-3m) -2.373, +199
Ba2V5O9 (P4/mmm) -2.657, +201
Ba3V2O7 (I4/mmm) -2.925, +205
V3O4 (Pbcm) -2.364, +208
Sr2VO4 (P21/c) -2.974, +209
Sr16V8O31 (P-1) -2.986, +212
Sr5V5O13 (P4/m) -2.827, +213
BaPb3O4 (P-62c) -1.605, +217
V2O5 (Pmmn) -2.286, +219
Sr2VO4 (Pna21) -2.962, +221
V2O5 (P21/m) -2.279, +226
VPb2O5 (C2/m) -1.609, +228
V5O12 (P1) -2.262, +247
BaV4O6 (P4/mmm) -2.540, +249
Ba2VO4 (P21/c) -2.957, +259
V2O5 (Pnma) -2.242, +263
Ba7Pb17O24 (Pm) -1.663, +265
Ba2VO4 (Pnma) -2.950, +266
Ba2VO4 (Pna21) -2.950, +266
V5O12 (P21/c) -2.242, +267
Pb5O6 (P21/c) -1.023, +270
Ba2VO4 (I4/mmm) -2.946, +270
V5O12 (C2) -2.238, +270
Sr2V2O5 (Pbam) -2.778, +277
Sr3V2O6 (R-3c) -2.887, +280
BaPb12 (I4/mmm) -0.093, +299
V5O12 (C2) -2.209, +300
Pb3O4 (Pbam) -1.050, +304
Pb3O4 (P42/mbc) -1.050, +304
BaV7O9 (P4/mmm) -2.399, +326
Pb3O4 (Pbam) -1.021, +334
SrPbO2 (P21/m) -2.051, +379
Ba3VO5 (P4/ncc) -2.940, +391
Ba3VO5 (I4/mcm) -2.938, +393
Sr3VO6 (Cmc21) -2.801, +399
Ba2Pb17 (R-3m) -0.137, +399
BaPb8 (I4/mmm) -0.156, +410
BaPbO2 (P21/c) -2.046, +412
Pb2O3 (P21/c) -1.003, +419
SrPb8 (I4/mmm) -0.132, +421
SrPb7 (Fm-3m) -0.189, +433
Pb2O3 (P21/m) -0.981, +441
BaPbO2 (C2/c) -2.016, +443
VO (Pm-3m) -2.126, +480
Sr2PbO4 (Pbam) -2.287, +491
SrPbO3 (Pnma) -1.925, +493
Sr2PbO3 (Immm) -2.345, +500
VO3 (C2/m) -1.978, +510
SrPbO3 (Imma) -1.906, +512
BaSrPb2O6 (Pmc21) -1.911, +518
Sr3PbO4 (I4/mmm) -2.530, +523
BaPbO3 (I4/mcm) -1.917, +524
BaPbO3 (C2/m) -1.917, +524
BaPbO3 (Imma) -1.917, +524
BaPbO3 (Pnma) -1.917, +524
Sr3Pb2O7 (Cmcm) -2.103, +525
SrPbO3 (I4/mcm) -1.893, +526
Sr2PbO4 (P42/ncm) -2.246, +531
Sr2PbO4 (Pccn) -2.246, +531
Sr2Pb3O8 (C2/m) -1.692, +532
Sr4PbO5 (I4) -2.644, +533
Sr2PbO4 (Cmce) -2.241, +537
Ba4Pb3O10 (I4/mmm) -2.049, +544
Ba3Pb2O7 (Cmcm) -2.112, +545
Ba4Pb4O11 (Pm) -1.892, +552
BaPb5 (P6/mmm) -0.295, +554
Sr5PbO6 (C2/m) -2.699, +561
Ba2PbO4 (I4/mmm) -2.247, +563
Sr4PbO6 (R-3c) -2.534, +570
Ba2Pb3O8 (C2/m) -1.671, +571
Pb3O5 (Cmce) -0.904, +577
Sr6PbO8 (Fm-3m) -2.676, +580
BaPb5 (Imma) -0.267, +583
Ba3Pb2O6 (I4/mmm) -2.092, +590
SrPb5 (P6/mmm) -0.233, +597
Sr2Pb7O16 (R-3) -1.316, +600
Ba2PbO3 (P-1) -2.275, +609
SrO (Fm-3m) -3.050, +625
Ba2PbO4 (Pbam) -2.169, +641
Ba3PbO4 (C2/m) -2.440, +656
BaPb4 (Cmcm) -0.354, +665
SrO (Cmcm) -3.009, +666
PbO2 (Pbcn) -0.898, +682
Ba4PbO6 (R-3c) -2.463, +683
PbO2 (P42/mnm) -0.896, +684
BaSr5O6 (C2/m) -3.000, +684
SrPb4 (Cmcm) -0.306, +690
BaSr4O5 (C2/m) -2.992, +694
BaSr3O4 (Cmmm) -2.973, +716
Ba4PbO5 (I4) -2.497, +726
Ba3Pb11 (Immm) -0.363, +729
BaSr2O3 (P-3m1) -2.962, +733
BaSr3O4 (Pm-3m) -2.956, +733
Ba3Sr4O7 (Immm) -2.925, +774
BaSrO2 (R-3m) -2.925, +779
BaPb3 (R-3m) -0.470, +804
BaPb3 (P63/mmc) -0.468, +806
BaSrO2 (P4/mmm) -2.896, +808
BaPb3 (P4mm) -0.459, +815
Ba4SrPb15 (P4mm) -0.449, +819
Ba2SrO3 (Fddd) -2.893, +821
BaSr2Pb9 (P4mm) -0.428, +826
BaSrPb6 (P3m1) -0.433, +827
BaSr3Pb12 (P4mm) -0.425, +827
BaSr4Pb15 (P4mm) -0.423, +828
SrPb3 (P4mm) -0.415, +830
SrPb3 (Pm-3m) -0.413, +832
BaSrPb6 (P4/mmm) -0.425, +835
BaPb3 (Pm-3m) -0.438, +836
SrPb3 (R-3m) -0.407, +838
Ba3SrO4 (Cmmm) -2.872, +846
Ba4SrO5 (I4/m) -2.870, +851
Ba5SrO6 (C2/m) -2.865, +858
Ba3SrO4 (Pm-3m) -2.860, +858
BaO (Fm-3m) -2.844, +889
BaO (Cmcm) -2.828, +905
BaO (P63/mmc) -2.816, +917
BaO (P4/nmm) -2.707, +1026
SrO2 (C2/c) -2.176, +1064
SrO2 (I4/mmm) -2.169, +1071
SrO2 (C2/c) -2.169, +1071
SrO2 (Pnma) -2.159, +1081
BaO2 (I4/mmm) -2.172, +1107
BaSrO4 (C2/m) -2.138, +1122
BaPb2 (P-3m1) -0.570, +1129
BaPb2 (Pnma) -0.565, +1133
BaO2 (Pnma) -2.139, +1139
SrPb2 (Pnma) -0.476, +1184
BaO2 (P21/c) -2.090, +1188
BaPb2 (I41/amd) -0.502, +1197
SrPb2 (P-3m1) -0.443, +1217
Ba3Pb5 (Cmcm) -0.639, +1272
Sr3Pb5 (Cmcm) -0.550, +1318
Ba2Pb3 (P4/mbm) -0.623, +1415
Sr2Pb3 (P4/mbm) -0.564, +1428
Ba3Pb4 (P42/mnm) -0.657, +1527
Ba3Pb4 (Cmmm) -0.657, +1527
Sr3Pb4 (Cmcm) -0.567, +1568
BaO4 (P21/c) -1.177, +1738
Sr3PbO (Pm-3m) -1.653, +1809
BaPb (Cmcm) -0.735, +1812
SrPb (Cmcm) -0.670, +1820
BaSrPb2 (Amm2) -0.696, +1823
SrPb (Pnma) -0.650, +1840
Ba3O2 (I41md) -2.151, +1854
Ba3PbO (Pnma) -1.595, +1936
Ba3PbO (Pm-3m) -1.593, +1938
BaO6 (C2/c) -0.745, +2015
Ba2Sr3Pb4 (P21/c) -0.706, +2086
Sr5Pb4 (Pnma) -0.663, +2104
Ba5Pb4 (Pnma) -0.699, +2131
Ba5Pb4 (C2/m) -0.698, +2133
V8O (P42/mnm) -0.535, +2253
BaO10 (P4/mcc) -0.359, +2259
Sr9Pb3O2 (P-3m1) -1.270, +2270
BaO10 (P4/mmm) -0.345, +2273
Ba2O (Ibam) -1.846, +2341
Ba3Pb2 (P43212) -0.697, +2360
O2 (C2/m) 0.000, +2370
Sr3Pb2 (P4/mbm) -0.616, +2372
O2 (P41212) 0.003, +2373
Ba2O (P4/nmm) -1.801, +2386
Ba9Pb3O2 (P-3m1) -1.212, +2402
Sr5Pb3 (I4/mcm) -0.660, +2452
Sr5Pb3 (P63/mcm) -0.629, +2484
Ba5Pb3 (P4/ncc) -0.688, +2497
Ba5Pb3 (I4/mcm) -0.687, +2498
Sr6Pb2O (P21/c) -1.070, +2513
Ba5Pb3 (P63/mcm) -0.634, +2551
Ba6Pb2O (P21/c) -1.036, +2624
BaSrPb (Pnma) -0.695, +2663
Sr2Pb (Pnma) -0.657, +2664
BaSr3Pb2 (Pmc21) -0.673, +2666
Sr2Pb (Fm-3m) -0.623, +2697
Ba2Pb (Pnma) -0.677, +2720
Ba2Pb (Fm-3m) -0.615, +2782
V (Im-3m) 0.000, +2841
Sr5Pb2 (C2/c) -0.516, +3041
V (Fm-3m) 0.234, +3076
V (P63/mmc) 0.262, +3104
Sr (Fm-3m) 0.000, +4980
Sr (P63/mmc) 0.002, +4982
Sr (P63/mmc) 0.004, +4984
BaSr19 (P4/mmm) 0.001, +4987
BaSr15 (P4/mmm) 0.001, +4988
BaSr17 (C2/m) 0.002, +4989
BaSr12 (I4/m) 0.001, +4990
BaSr11 (P4/mmm) 0.001, +4991
BaSr8 (I4/mmm) 0.001, +4994
Sr (Im-3m) 0.014, +4994
BaSr7 (Fm-3m) 0.003, +4998
BaSr5 (C2/m) 0.003, +5002
BaSr9 (P4/mmm) 0.013, +5005
BaSr8 (C2/m) 0.014, +5006
BaSr7 (P4/mmm) 0.012, +5006
Ba2Sr13 (P-1) 0.013, +5008
BaSr6 (R-3) 0.012, +5008
BaSr4 (R-3m) 0.006, +5009
Ba2Sr7 (P-31m) 0.006, +5011
BaSr5 (C2/m) 0.012, +5012
BaSr4 (C2/m) 0.010, +5014
Ba3Sr13 (Amm2) 0.012, +5014
BaSr3 (I4/mmm) 0.005, +5014
Ba2Sr7 (P-3m1) 0.009, +5015
BaSr3 (P63/mmc) 0.007, +5016
BaSr3 (Fm-3m) 0.008, +5016
Ba2Sr5 (C2/m) 0.006, +5019
Ba3Sr7 (Amm2) 0.006, +5020
BaSr2 (I4/mmm) 0.006, +5024
BaSr2 (C2/m) 0.010, +5028
BaSr2 (C2/m) 0.010, +5029
Ba3Sr5 (Cmmm) 0.007, +5031
Ba5Sr7 (C2/m) 0.007, +5035
Ba2Sr3 (R-3m) 0.010, +5036
Ba4Sr5 (I4/mmm) 0.008, +5039
Ba3Sr4 (I4/mmm) 0.010, +5039
BaSr (Cmmm) 0.004, +5042
BaSr (P4/mmm) 0.006, +5044
BaSr (C2/m) 0.008, +5045
BaSr (Cm) 0.008, +5046
Ba5Sr4 (I4/mmm) 0.006, +5050
Ba4Sr3 (I4/mmm) 0.006, +5051
Ba7Sr5 (C2/m) 0.005, +5052
Ba5Sr3 (Cmmm) 0.002, +5054
Ba3Sr2 (R-3m) 0.013, +5062
Ba2Sr (I4/mmm) 0.006, +5062
Ba5Sr2 (R-3m) 0.002, +5064
Ba3Sr (P2/m) 0.001, +5068
Ba3Sr (Fm-3m) 0.002, +5068
Ba4Sr (R-3m) 0.002, +5074
Ba8Sr3 (C2/m) 0.013, +5076
Ba5Sr (Cmmm) 0.001, +5078
Ba3Sr (P63/mmc) 0.012, +5079
Ba6Sr (R-3m) 0.001, +5080
Ba3Sr (I4/mmm) 0.014, +5080
Ba6Sr7 (R-3m) 0.048, +5081
Ba13Sr2 (P-1) 0.001, +5081
Ba7Sr2 (P-31m) 0.013, +5083
Ba13Sr3 (Amm2) 0.014, +5088
Ba7Sr (Fm-3m) 0.014, +5095
Ba (Im-3m) 0.000, +5095
Ba (Cmcm) 0.000, +5095
Ba8Sr (I4/mmm) 0.014, +5096
Ba (Fm-3m) 0.014, +5110
Ba11Sr3 (Immm) 0.072, +5142
Ba23Sr6 (Fm-3m) 0.100, +5171

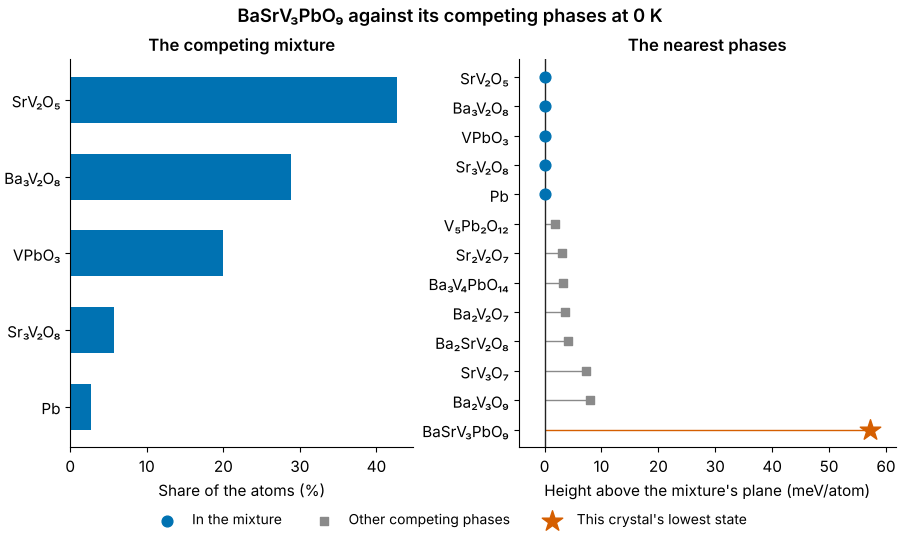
At 0 K the lowest state of BaSrV3PbO9 lies 57.2 meV/atom above the lowest mixture of the competing phases that were tried, which by shares of the atoms is 43% SrV2O5, 29% Ba3V2O8, 20% VPbO3, 5.8% Sr3V2O8 and 2.7% Pb. On the right, the lowest form of each nearby phase is set against a plane through the mixture's energies.

## The polymorphs against temperature

A polymorph is one ordered structure, or one framework with all its orderings, and states of nearly the same structure count as one. Its free energy is its static energy, with the free energy of its own orderings if it has any, plus harmonic vibrations, which for a framework are interpolated between those of up to three orderings. The symmetry copies of a framework's lowest ordering don't count as entropy in it. Polymorphs don't mix: at each temperature the crystal takes the one of lowest free energy. The harmonic estimate flatters floppy frameworks, above all when hot, and knows nothing of melting. Orderings are worked out for only a few frameworks at most, so any other polymorph has no entropy of mixing, and its free energy is an upper bound.

The polymorphs in order of free energy at 300 K, with the space group (at a tolerance of its own, so it can differ from the other tables') and the volume in Å³/atom of the lowest state, and the energy in meV per atom above the products: static, and then the free energy at 100, 300, 600 and 900 K:
F1, Cm, 11.98: +57.2; +53.2, +56.2, +60.2, +64.0 (orderings of one framework)
S1632, P1, 17.48: +83.7; +79.2, +83.6, +91.2, +100.6 (vibrations borrowed from the most alike state)
S1633, P1, 15.88: +84.0; +79.5, +84.1, +91.9, +101.4 (vibrations borrowed from the most alike state)
S1677, P1, 12.94: +88.5; +84.3, +89.0, +96.9, +106.6 (vibrations borrowed from the most alike state)

Would BaSrV3PbO9 split into other compounds? At each temperature in K, its lowest polymorph, that polymorph's free energy in meV per atom above the products', so that it splits where this is positive, and the reaction:
0 (static): S1, +57.2; 15 BaSrV3PbO9 → 5 Ba3V2O8 + Sr3V2O8 + 9 VPbO3 + 12 SrV2O5 + 6 Pb
100: F1, +53.2; 15 BaSrV3PbO9 → 12 SrV2O5 + 5 Ba3V2O8 + Sr3V2O8 + 6 Pb + 9 VPbO3
200: F1, +54.9; 39 BaSrV3PbO9 → 15 SrV2O5 + 13 Ba3V2O8 + 8 Sr3V2O8 + 9 V5Pb2O12 + 21 Pb
300: F1, +56.2; 39 BaSrV3PbO9 → 15 SrV2O5 + 13 Ba3V2O8 + 8 Sr3V2O8 + 9 V5Pb2O12 + 21 Pb
450: F1, +58.2; 51 BaSrV3PbO9 → 17 Ba3V2O8 + 17 Sr3V2O8 + 11 V5Pb2O12 + 24 Pb + 5 V6PbO11
600: F1, +60.2; 42 BaSrV3PbO9 → 3 Ba3V2O8 + 14 Sr3V2O8 + 11 Ba3V4PbO14 + 23 Pb + 8 V6PbO11
750: F1, +61.8; 78 BaSrV3PbO9 → 26 Ba3V2O8 + 26 Sr3V2O8 + 11 V2Pb3O8 + 27 Pb + 18 V6PbO11
900: F1, +64.0; 78 BaSrV3PbO9 → 26 Ba3V2O8 + 26 Sr3V2O8 + 11 V2Pb3O8 + 27 Pb + 18 V6PbO11

In this potential, at 100 K BaSrV3PbO9 is unstable, and would split into Ba3V2O8, Pb, Sr3V2O8, SrV2O5 and VPbO3; at 200 and 300 K it is unstable, and would split into Ba3V2O8, Pb, Sr3V2O8, SrV2O5 and V5Pb2O12; at 450 K it is unstable, and would split into Ba3V2O8, Pb, Sr3V2O8, V5Pb2O12 and V6PbO11; at 600 K it is unstable, and would split into Ba3V2O8, Ba3V4PbO14, Pb, Sr3V2O8 and V6PbO11; at 750 and 900 K it is unstable, and would split into Ba3V2O8, Pb, Sr3V2O8, V2Pb3O8 and V6PbO11. The products are the lowest mixture of the competing phases at each temperature, as ordered harmonic solids or ideal gases at 1 bar. There are no liquids, so a temperature at which a gas appears is rough. They form no solid solutions, which flatters a hot crystal. Nothing here says how fast it would split. Among the products at 0 K, SrV2O5 came from a known structure with an element swapped. Sr3V2O8 had over 1% of imaginary modes in a small supercell, which were counted as real, so the products' free energy is rough.

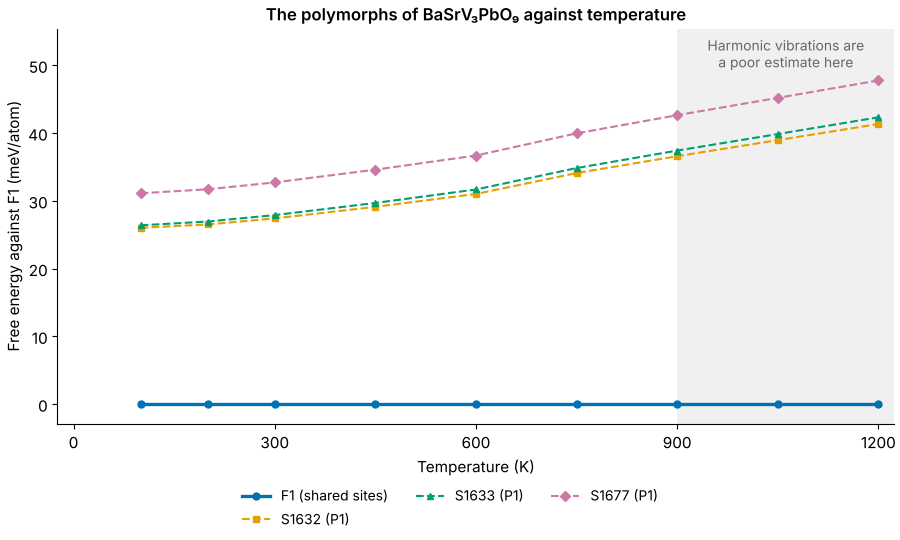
The free energies of the 4 polymorphs that come nearest to the lowest at some temperature up to 900 K, each with harmonic vibrations and any orderings of its own. The lowest is F1 from 100 to 900 K. The next is S1632 at 300 K, 27.4 meV/atom higher, and S1632 at 900 K, 36.6 meV/atom higher. Dashed lines are rough: S1632, S1633 and S1677 have a like state's vibrations.

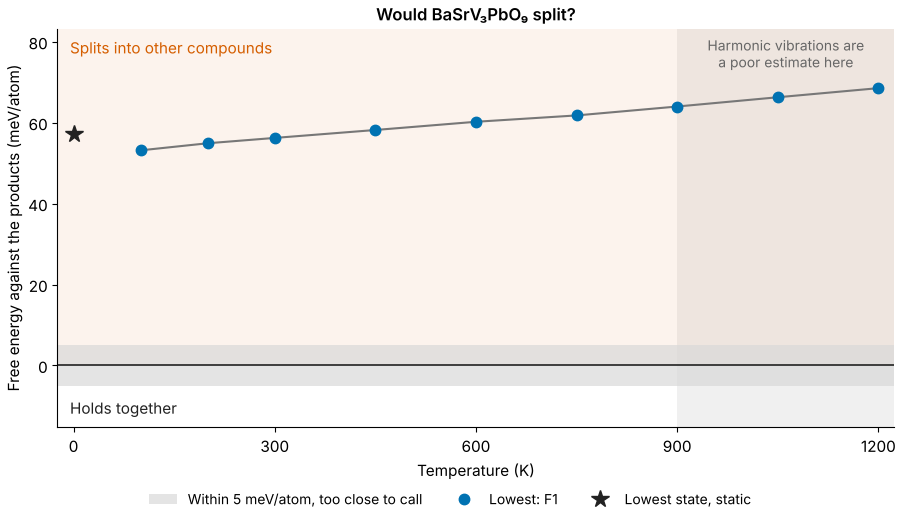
The free energy of the lowest polymorph against the lowest products at each temperature, in the learned potential with harmonic vibrations on both sides. It lies at +56.2 meV/atom at 300 K and +64.0 at 900 K. The products are Ba3V2O8, Pb, Sr3V2O8, SrV2O5 and V5Pb2O12 at 300 K, and Ba3V2O8, Pb, Sr3V2O8, V2Pb3O8 and V6PbO11 at 900 K. They form no solid solutions, and nothing is allowed to melt.
